# Local structure and the atoms' vibrations: BaZn3Au5, polymorph S248

BaZn3Au5 is treated as an alloy, with no charges.

The phonons here are calculated in the learned interatomic potential that was used for the structure search.

Total scattering and X-ray absorption fine structure see distances between atoms, blurred by vibration. Neighbours tend to move together, so the blur is less than their separate motions would give. For two atoms joined by the unit vector d, the mean square relative displacement is σ² = d·U₁·d + d·U₂·d − 2⟨(d·u₁)(d·u₂)⟩, where U is an atom's own mean square displacement and the last term is summed over all the phonons with their phases.

## Polymorph S248

The phonons are the learned potential's, from a supercell of 2232 atoms and a mesh of 12×10×8 wave vectors. Distances are those of its static structure, with no thermal expansion.

### Near contacts

Each row is a set of contacts that symmetry makes equal, in the first shell of its two elements. Two elements are listed if their shortest distance is within 1.25 times the larger of their nearest-neighbour distances. A shell ends at the widest gap in their distances that begins within 1.35 times the shortest. σ² is in Å². The last column is the share of the two atoms' separate motion at 300 K that their moving together removes.

| Pair | Length (Å) | In the primitive cell | σ² at 20 K | σ² at 100 K | σ² at 200 K | σ² at 300 K | σ² at 450 K | σ² at 600 K | Correlation |
| --- | --- | --- | --- | --- | --- | --- | --- | --- | --- |
| Zn–Zn | 2.572 | 1 | 0.0027 | 0.0037 | 0.0059 | 0.0084 | 0.0123 | 0.0162 | 59% |
| Zn–Zn | 2.593 | 1 | 0.0028 | 0.0039 | 0.0063 | 0.0090 | 0.0131 | 0.0173 | 57% |
| Zn–Zn | 2.726 | 1 | 0.0035 | 0.0055 | 0.0095 | 0.0137 | 0.0202 | 0.0268 | 48% |
| Zn–Zn | 2.736 | 1 | 0.0035 | 0.0051 | 0.0085 | 0.0123 | 0.0181 | 0.0240 | 37% |
| Zn–Zn | 2.750 | 1 | 0.0034 | 0.0048 | 0.0081 | 0.0116 | 0.0170 | 0.0226 | 40% |
| Zn–Zn | 2.949 | 1 | 0.0046 | 0.0084 | 0.0152 | 0.0223 | 0.0331 | 0.0439 | 32% |
| Zn–Zn | 2.953 | 1 | 0.0042 | 0.0073 | 0.0129 | 0.0189 | 0.0280 | 0.0372 | 25% |
| Ba–Zn | 3.532 | 1 | 0.0038 | 0.0072 | 0.0132 | 0.0194 | 0.0289 | 0.0384 | 45% |
| Ba–Zn | 3.551 | 1 | 0.0039 | 0.0075 | 0.0137 | 0.0202 | 0.0301 | 0.0400 | 43% |
| Ba–Zn | 3.617 | 1 | 0.0033 | 0.0059 | 0.0105 | 0.0153 | 0.0228 | 0.0302 | 31% |
| Ba–Zn | 3.641 | 1 | 0.0035 | 0.0064 | 0.0116 | 0.0170 | 0.0252 | 0.0335 | 30% |
| Ba–Zn | 3.720 | 1 | 0.0039 | 0.0082 | 0.0151 | 0.0223 | 0.0332 | 0.0441 | 23% |
| Ba–Zn | 3.765 | 1 | 0.0038 | 0.0075 | 0.0138 | 0.0203 | 0.0303 | 0.0402 | 24% |
| Ba–Zn | 3.772 | 1 | 0.0037 | 0.0070 | 0.0127 | 0.0186 | 0.0277 | 0.0368 | 28% |
| Ba–Zn | 3.789 | 1 | 0.0039 | 0.0077 | 0.0141 | 0.0208 | 0.0309 | 0.0411 | 23% |
| Ba–Zn | 3.792 | 1 | 0.0041 | 0.0086 | 0.0159 | 0.0235 | 0.0350 | 0.0466 | 20% |
| Ba–Zn | 3.803 | 1 | 0.0048 | 0.0106 | 0.0198 | 0.0293 | 0.0438 | 0.0582 | 24% |
| Ba–Zn | 3.868 | 1 | 0.0039 | 0.0079 | 0.0145 | 0.0213 | 0.0318 | 0.0422 | 20% |
| Ba–Zn | 3.871 | 1 | 0.0041 | 0.0086 | 0.0158 | 0.0234 | 0.0348 | 0.0463 | 19% |
| Ba–Zn | 3.879 | 1 | 0.0043 | 0.0095 | 0.0177 | 0.0261 | 0.0390 | 0.0518 | 16% |
| Ba–Zn | 3.945 | 1 | 0.0043 | 0.0091 | 0.0169 | 0.0250 | 0.0372 | 0.0495 | 16% |
| Ba–Zn | 4.031 | 1 | 0.0042 | 0.0089 | 0.0165 | 0.0243 | 0.0362 | 0.0482 | 16% |
| Ba–Zn | 4.271 | 1 | 0.0046 | 0.0103 | 0.0193 | 0.0286 | 0.0427 | 0.0568 | 9% |
| Ba–Zn | 4.392 | 1 | 0.0042 | 0.0090 | 0.0168 | 0.0248 | 0.0370 | 0.0492 | 10% |
| Ba–Zn | 4.486 | 1 | 0.0046 | 0.0101 | 0.0189 | 0.0279 | 0.0416 | 0.0554 | 11% |
| Zn–Au | 2.509 | 1 | 0.0018 | 0.0023 | 0.0036 | 0.0050 | 0.0073 | 0.0096 | 78% |
| Zn–Au | 2.514 | 1 | 0.0018 | 0.0023 | 0.0035 | 0.0049 | 0.0071 | 0.0094 | 77% |
| Zn–Au | 2.552 | 1 | 0.0019 | 0.0025 | 0.0040 | 0.0056 | 0.0083 | 0.0109 | 73% |
| Zn–Au | 2.567 | 1 | 0.0020 | 0.0028 | 0.0044 | 0.0063 | 0.0092 | 0.0122 | 73% |
| Zn–Au | 2.583 | 1 | 0.0020 | 0.0027 | 0.0044 | 0.0062 | 0.0091 | 0.0121 | 66% |
| Zn–Au | 2.596 | 1 | 0.0023 | 0.0032 | 0.0052 | 0.0075 | 0.0110 | 0.0146 | 77% |
| Zn–Au | 2.599 | 1 | 0.0022 | 0.0032 | 0.0053 | 0.0077 | 0.0113 | 0.0149 | 67% |
| Zn–Au | 2.604 | 1 | 0.0022 | 0.0029 | 0.0048 | 0.0069 | 0.0101 | 0.0133 | 63% |
| Zn–Au | 2.610 | 1 | 0.0024 | 0.0034 | 0.0057 | 0.0082 | 0.0121 | 0.0160 | 67% |
| Zn–Au | 2.612 | 1 | 0.0024 | 0.0036 | 0.0060 | 0.0087 | 0.0128 | 0.0169 | 73% |
| Zn–Au | 2.618 | 1 | 0.0022 | 0.0030 | 0.0049 | 0.0070 | 0.0103 | 0.0137 | 63% |
| Zn–Au | 2.623 | 1 | 0.0023 | 0.0032 | 0.0053 | 0.0076 | 0.0111 | 0.0147 | 60% |
| Zn–Au | 2.623 | 1 | 0.0024 | 0.0035 | 0.0058 | 0.0084 | 0.0124 | 0.0165 | 66% |
| Zn–Au | 2.625 | 1 | 0.0023 | 0.0033 | 0.0055 | 0.0079 | 0.0116 | 0.0154 | 63% |
| Zn–Au | 2.631 | 1 | 0.0025 | 0.0039 | 0.0066 | 0.0096 | 0.0142 | 0.0188 | 68% |
| Zn–Au | 2.633 | 1 | 0.0021 | 0.0031 | 0.0051 | 0.0073 | 0.0107 | 0.0141 | 58% |
| Zn–Au | 2.640 | 1 | 0.0025 | 0.0037 | 0.0063 | 0.0091 | 0.0134 | 0.0177 | 74% |
| Zn–Au | 2.647 | 1 | 0.0024 | 0.0035 | 0.0059 | 0.0085 | 0.0126 | 0.0167 | 57% |
| Zn–Au | 2.650 | 1 | 0.0025 | 0.0036 | 0.0061 | 0.0089 | 0.0131 | 0.0174 | 61% |
| Zn–Au | 2.653 | 1 | 0.0024 | 0.0038 | 0.0064 | 0.0093 | 0.0138 | 0.0182 | 65% |
| Zn–Au | 2.667 | 1 | 0.0026 | 0.0038 | 0.0065 | 0.0094 | 0.0139 | 0.0185 | 60% |
| Zn–Au | 2.667 | 1 | 0.0025 | 0.0037 | 0.0063 | 0.0091 | 0.0135 | 0.0178 | 54% |
| Zn–Au | 2.674 | 1 | 0.0024 | 0.0037 | 0.0062 | 0.0090 | 0.0133 | 0.0176 | 53% |
| Zn–Au | 2.679 | 1 | 0.0027 | 0.0042 | 0.0074 | 0.0107 | 0.0158 | 0.0210 | 58% |
| Zn–Au | 2.686 | 1 | 0.0027 | 0.0042 | 0.0072 | 0.0105 | 0.0155 | 0.0206 | 55% |
| Zn–Au | 2.702 | 1 | 0.0030 | 0.0048 | 0.0084 | 0.0122 | 0.0181 | 0.0241 | 68% |
| Zn–Au | 2.705 | 1 | 0.0028 | 0.0043 | 0.0075 | 0.0110 | 0.0163 | 0.0216 | 53% |
| Zn–Au | 2.708 | 1 | 0.0029 | 0.0048 | 0.0085 | 0.0124 | 0.0184 | 0.0245 | 54% |
| Zn–Au | 2.723 | 1 | 0.0026 | 0.0042 | 0.0072 | 0.0105 | 0.0155 | 0.0206 | 45% |
| Zn–Au | 2.734 | 1 | 0.0026 | 0.0044 | 0.0077 | 0.0112 | 0.0166 | 0.0220 | 40% |
| Zn–Au | 2.765 | 1 | 0.0029 | 0.0048 | 0.0085 | 0.0124 | 0.0184 | 0.0245 | 42% |
| Zn–Au | 2.785 | 1 | 0.0028 | 0.0049 | 0.0086 | 0.0126 | 0.0186 | 0.0247 | 36% |
| Zn–Au | 2.817 | 1 | 0.0034 | 0.0063 | 0.0114 | 0.0168 | 0.0250 | 0.0333 | 37% |
| Zn–Au | 2.830 | 1 | 0.0030 | 0.0056 | 0.0101 | 0.0148 | 0.0220 | 0.0293 | 34% |
| Zn–Au | 2.842 | 1 | 0.0041 | 0.0089 | 0.0166 | 0.0246 | 0.0366 | 0.0487 | 29% |
| Zn–Au | 3.113 | 1 | 0.0051 | 0.0133 | 0.0255 | 0.0379 | 0.0567 | 0.0755 | −4% |
| Zn–Au | 3.310 | 1 | 0.0052 | 0.0136 | 0.0261 | 0.0388 | 0.0579 | 0.0771 | −3% |
| Ba–Au | 3.275 | 1 | 0.0024 | 0.0049 | 0.0091 | 0.0135 | 0.0201 | 0.0267 | 55% |
| Ba–Au | 3.347 | 1 | 0.0028 | 0.0060 | 0.0113 | 0.0167 | 0.0249 | 0.0331 | 53% |
| Ba–Au | 3.375 | 1 | 0.0025 | 0.0052 | 0.0097 | 0.0143 | 0.0213 | 0.0283 | 45% |
| Ba–Au | 3.417 | 1 | 0.0028 | 0.0061 | 0.0116 | 0.0171 | 0.0256 | 0.0340 | 42% |
| Ba–Au | 3.418 | 1 | 0.0027 | 0.0059 | 0.0112 | 0.0165 | 0.0247 | 0.0328 | 42% |
| Ba–Au | 3.439 | 1 | 0.0026 | 0.0052 | 0.0097 | 0.0144 | 0.0214 | 0.0285 | 41% |
| Ba–Au | 3.439 | 1 | 0.0027 | 0.0056 | 0.0104 | 0.0155 | 0.0231 | 0.0307 | 46% |
| Ba–Au | 3.445 | 1 | 0.0028 | 0.0059 | 0.0111 | 0.0165 | 0.0246 | 0.0327 | 46% |
| Ba–Au | 3.455 | 1 | 0.0028 | 0.0060 | 0.0113 | 0.0167 | 0.0249 | 0.0332 | 40% |
| Ba–Au | 3.481 | 1 | 0.0029 | 0.0066 | 0.0125 | 0.0185 | 0.0276 | 0.0367 | 41% |
| Ba–Au | 3.494 | 1 | 0.0031 | 0.0074 | 0.0142 | 0.0211 | 0.0314 | 0.0419 | 39% |
| Ba–Au | 3.502 | 1 | 0.0027 | 0.0058 | 0.0109 | 0.0162 | 0.0241 | 0.0321 | 36% |
| Ba–Au | 3.576 | 1 | 0.0032 | 0.0074 | 0.0142 | 0.0210 | 0.0314 | 0.0418 | 35% |
| Ba–Au | 3.579 | 1 | 0.0031 | 0.0071 | 0.0136 | 0.0201 | 0.0301 | 0.0400 | 33% |
| Ba–Au | 3.592 | 1 | 0.0035 | 0.0088 | 0.0169 | 0.0251 | 0.0376 | 0.0500 | 33% |
| Ba–Au | 3.595 | 1 | 0.0033 | 0.0082 | 0.0157 | 0.0233 | 0.0348 | 0.0464 | 30% |
| Ba–Au | 3.601 | 1 | 0.0033 | 0.0083 | 0.0158 | 0.0235 | 0.0352 | 0.0468 | 31% |
| Ba–Au | 3.607 | 1 | 0.0031 | 0.0072 | 0.0137 | 0.0204 | 0.0304 | 0.0405 | 28% |
| Ba–Au | 3.658 | 1 | 0.0036 | 0.0092 | 0.0176 | 0.0263 | 0.0392 | 0.0523 | 26% |
| Ba–Au | 3.679 | 1 | 0.0033 | 0.0079 | 0.0151 | 0.0225 | 0.0336 | 0.0447 | 24% |
| Ba–Au | 3.733 | 1 | 0.0033 | 0.0083 | 0.0159 | 0.0236 | 0.0353 | 0.0470 | 18% |
| Ba–Au | 3.778 | 1 | 0.0034 | 0.0088 | 0.0170 | 0.0252 | 0.0377 | 0.0502 | 6% |
| Ba–Au | 3.792 | 1 | 0.0035 | 0.0092 | 0.0176 | 0.0262 | 0.0392 | 0.0522 | 12% |
| Ba–Au | 3.829 | 1 | 0.0035 | 0.0091 | 0.0176 | 0.0261 | 0.0391 | 0.0520 | 15% |
| Ba–Au | 3.899 | 1 | 0.0032 | 0.0080 | 0.0152 | 0.0226 | 0.0337 | 0.0449 | 16% |
| Ba–Au | 3.951 | 1 | 0.0034 | 0.0084 | 0.0161 | 0.0239 | 0.0358 | 0.0476 | 13% |
| Ba–Au | 4.099 | 1 | 0.0038 | 0.0103 | 0.0198 | 0.0295 | 0.0441 | 0.0587 | 2% |
| Ba–Au | 4.234 | 1 | 0.0041 | 0.0116 | 0.0224 | 0.0334 | 0.0500 | 0.0665 | −8% |
| Ba–Au | 4.259 | 1 | 0.0043 | 0.0126 | 0.0245 | 0.0365 | 0.0546 | 0.0727 | −10% |
| Au–Au | 2.701 | 1 | 0.0014 | 0.0021 | 0.0036 | 0.0053 | 0.0078 | 0.0103 | 75% |
| Au–Au | 2.727 | 1 | 0.0015 | 0.0024 | 0.0042 | 0.0061 | 0.0091 | 0.0120 | 75% |
| Au–Au | 2.729 | 1 | 0.0015 | 0.0024 | 0.0042 | 0.0061 | 0.0091 | 0.0120 | 72% |
| Au–Au | 2.745 | 1 | 0.0014 | 0.0023 | 0.0040 | 0.0058 | 0.0086 | 0.0114 | 70% |
| Au–Au | 2.759 | 1 | 0.0015 | 0.0025 | 0.0044 | 0.0065 | 0.0096 | 0.0128 | 69% |
| Au–Au | 2.776 | 1 | 0.0015 | 0.0027 | 0.0048 | 0.0070 | 0.0103 | 0.0137 | 61% |
| Au–Au | 2.804 | 1 | 0.0017 | 0.0031 | 0.0056 | 0.0082 | 0.0122 | 0.0162 | 64% |
| Au–Au | 2.813 | 1 | 0.0018 | 0.0031 | 0.0056 | 0.0083 | 0.0123 | 0.0164 | 68% |
| Au–Au | 2.818 | 1 | 0.0016 | 0.0029 | 0.0052 | 0.0077 | 0.0114 | 0.0152 | 57% |
| Au–Au | 2.823 | 1 | 0.0018 | 0.0034 | 0.0063 | 0.0093 | 0.0138 | 0.0184 | 54% |
| Au–Au | 2.830 | 1 | 0.0017 | 0.0031 | 0.0056 | 0.0082 | 0.0123 | 0.0163 | 59% |
| Au–Au | 2.868 | 1 | 0.0019 | 0.0037 | 0.0069 | 0.0101 | 0.0151 | 0.0200 | 48% |
| Au–Au | 2.871 | 1 | 0.0020 | 0.0041 | 0.0077 | 0.0114 | 0.0170 | 0.0226 | 52% |
| Au–Au | 2.874 | 1 | 0.0022 | 0.0047 | 0.0088 | 0.0130 | 0.0194 | 0.0258 | 59% |
| Au–Au | 2.882 | 1 | 0.0020 | 0.0041 | 0.0075 | 0.0111 | 0.0166 | 0.0220 | 51% |
| Au–Au | 2.923 | 1 | 0.0023 | 0.0051 | 0.0096 | 0.0143 | 0.0213 | 0.0283 | 34% |
| Au–Au | 2.929 | 1 | 0.0022 | 0.0045 | 0.0084 | 0.0125 | 0.0186 | 0.0247 | 47% |
| Au–Au | 3.041 | 1 | 0.0030 | 0.0077 | 0.0148 | 0.0221 | 0.0330 | 0.0440 | 23% |
| Au–Au | 3.123 | 1 | 0.0031 | 0.0084 | 0.0163 | 0.0242 | 0.0362 | 0.0483 | 13% |
| Au–Au | 3.251 | 1 | 0.0034 | 0.0095 | 0.0184 | 0.0275 | 0.0411 | 0.0547 | 9% |
| Au–Au | 3.275 | 1 | 0.0038 | 0.0122 | 0.0238 | 0.0356 | 0.0533 | 0.0710 | −4% |

Where a shell is narrow, a measurement sees its thermal σ² and the static variance of its lengths added together. By kind, and split at any gap of over 0.2 Å, these are:

| Pair | Contacts in the primitive cell | Mean length (Å) | Static variance (Å²) | Thermal σ² at 20 K (Å²) | At 300 K | Range of lengths (Å) | Range of σ² at 300 K |
| --- | --- | --- | --- | --- | --- | --- | --- |
| Zn–Zn | 7 | 2.754 | 0.0197 | 0.0035 | 0.0137 | 2.572 to 2.953 | 0.0084 to 0.0223 |
| Ba–Zn from 3.53 Å | 15 | 3.772 | 0.0186 | 0.0040 | 0.0218 | 3.532 to 4.031 | 0.0153 to 0.0293 |
| Ba–Zn from 4.27 Å | 3 | 4.383 | 0.0077 | 0.0045 | 0.0271 | 4.271 to 4.486 | 0.0248 to 0.0286 |
| Zn–Au from 2.51 Å | 35 | 2.659 | 0.0064 | 0.0025 | 0.0097 | 2.509 to 2.842 | 0.0049 to 0.0246 |
| Zn–Au from 3.11 Å | 2 | 3.212 | 0.0097 | 0.0051 | 0.0383 | 3.113 to 3.310 | 0.0379 to 0.0388 |
| Ba–Au | 29 | 3.640 | 0.0628 | 0.0032 | 0.0216 | 3.275 to 4.259 | 0.0135 to 0.0365 |
| Au–Au | 21 | 2.884 | 0.0250 | 0.0021 | 0.0124 | 2.701 to 3.275 | 0.0053 to 0.0356 |

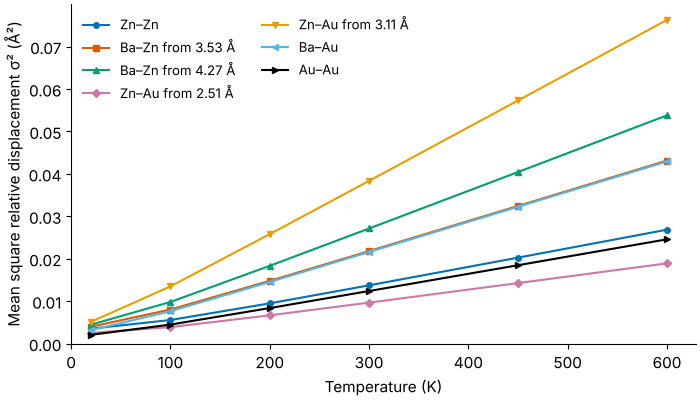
The mean σ² of each kind of near contact in S248. A stiff bond has a small value that rises slowly.

### Pair distribution

Every pair within 13.5 Å adds a Gaussian of variance σ² at its distance. With ρᵢⱼ(r) the pairs of two elements per Å and per atom, each counted from both of its atoms, ρ the atoms per Å³ and w an element's weight, G(r) = Σ wᵢ·wⱼ·ρᵢⱼ(r)/(⟨w⟩²·r) − 4πr·ρ. Here ρ = 1/19.916. For X-rays w is taken as the atomic number, and for neutrons it is the natural element's scattering length in pymatgen's table. At 300 K, in 1/Å²:

| r (Å) | X-rays | neutrons |
| --- | --- | --- |
| 1.20 | −0.76 | −0.76 |
| 1.30 | −0.82 | −0.82 |
| 1.40 | −0.88 | −0.88 |
| 1.50 | −0.95 | −0.95 |
| 1.60 | −1.01 | −1.01 |
| 1.70 | −1.07 | −1.07 |
| 1.80 | −1.14 | −1.14 |
| 1.90 | −1.20 | −1.20 |
| 2.00 | −1.26 | −1.26 |
| 2.10 | −1.33 | −1.33 |
| 2.20 | −1.39 | −1.39 |
| 2.30 | −1.44 | −1.43 |
| 2.40 | −1.23 | −1.07 |
| 2.50 | 0.16 | 1.06 |
| 2.60 | 2.31 | 3.91 |
| 2.70 | 4.06 | 4.89 |
| 2.80 | 3.76 | 3.59 |
| 2.90 | 1.61 | 1.29 |
| 3.00 | −0.21 | −0.37 |
| 3.10 | −0.96 | −1.07 |
| 3.20 | −0.94 | −1.14 |
| 3.30 | −0.51 | −0.87 |
| 3.40 | −0.01 | −0.52 |
| 3.50 | 0.17 | −0.35 |
| 3.60 | 0.02 | −0.38 |
| 3.70 | −0.23 | −0.48 |
| 3.80 | −0.50 | −0.62 |
| 3.90 | −0.81 | −0.84 |
| 4.00 | −1.08 | −1.04 |
| 4.10 | −1.03 | −0.98 |
| 4.20 | −0.40 | −0.48 |
| 4.30 | 0.50 | 0.26 |
| 4.40 | 1.15 | 0.84 |
| 4.50 | 1.24 | 1.00 |
| 4.60 | 0.78 | 0.72 |
| 4.70 | 0.38 | 0.49 |
| 4.80 | 0.23 | 0.48 |
| 4.90 | −0.12 | 0.24 |
| 5.00 | −0.62 | −0.22 |
| 5.10 | −0.74 | −0.39 |
| 5.20 | −0.41 | −0.12 |
| 5.30 | 0.02 | 0.28 |
| 5.40 | 0.28 | 0.41 |
| 5.50 | 0.10 | 0.05 |
| 5.60 | −0.37 | −0.51 |
| 5.70 | −0.69 | −0.85 |
| 5.80 | −0.75 | −0.90 |
| 5.90 | −0.67 | −0.79 |
| 6.00 | −0.49 | −0.59 |
| 6.10 | −0.18 | −0.27 |
| 6.20 | 0.19 | 0.09 |
| 6.30 | 0.42 | 0.33 |
| 6.40 | 0.41 | 0.35 |
| 6.50 | 0.32 | 0.24 |
| 6.60 | 0.42 | 0.30 |
| 6.70 | 0.70 | 0.55 |
| 6.80 | 0.80 | 0.71 |
| 6.90 | 0.64 | 0.68 |
| 7.00 | 0.50 | 0.65 |
| 7.10 | 0.63 | 0.77 |
| 7.20 | 1.04 | 1.03 |
| 7.30 | 1.31 | 1.17 |
| 7.40 | 0.97 | 0.85 |
| 7.50 | 0.19 | 0.19 |
| 7.60 | −0.62 | −0.46 |
| 7.70 | −1.29 | −1.00 |
| 7.80 | −1.75 | −1.41 |
| 7.90 | −1.86 | −1.56 |
| 8.00 | −1.61 | −1.38 |

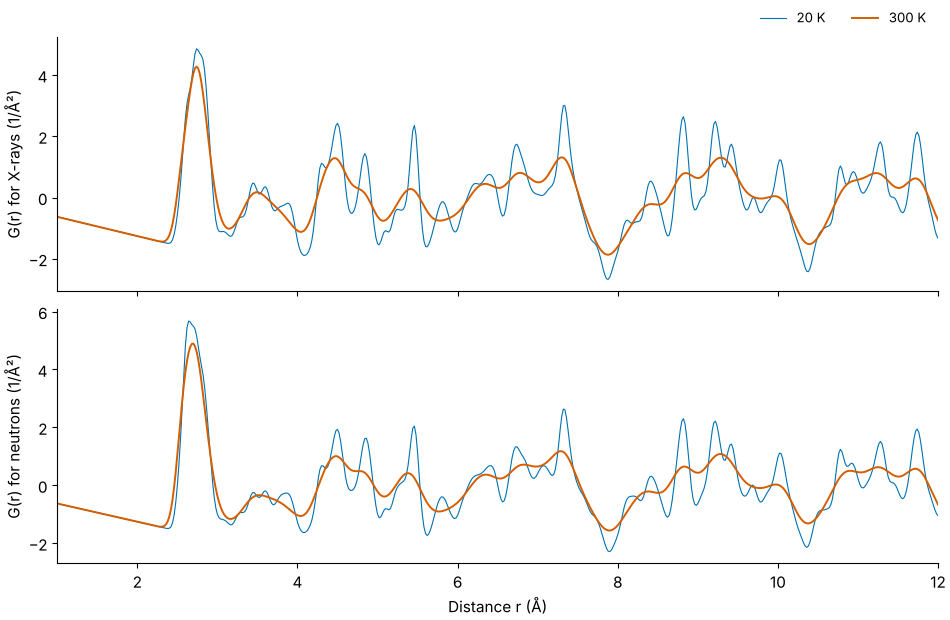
The reduced pair distribution function of S248 at 20 and 300 K, weighted for X-rays and for neutrons. The peaks' widths come from harmonic vibration alone, with no instrument's blur.

### Kinetic energies and isotopes

An atom's kinetic energy K is half of its share of every mode's energy, and its mean force constant is its mass times its mean square angular frequency. K exceeds the classical 3kT/2 by an amount that, when hot, goes as the force constant over the mass, so among one element's sites the stiffest draws the heavy isotopes most. Modes too soft to count elsewhere are given their classical energy here. For a nominal isotope one unit heavier than the element's mean mass m, whether or not it has one, ln β = (K/kT − 3/2)/(m + 1), to first order in the mass. For the first site below at 300 K that is (40.238/25.852 − 1.5)/(65.38 + 1) = 0.85×10⁻³. Between two phases at equilibrium the difference of their 1000 ln β is the vibrational part of the fractionation, per thousand. In the heaviest elements the nucleus's size matters more.

| Element | Atoms | Nearest neighbour (Å) | K at 20 K (meV) | K at 300 K | K at 600 K | Force constant (N/m) | 1000 ln β at 300 K | At 600 K |
| --- | --- | --- | --- | --- | --- | --- | --- | --- |
| Zn | 1 | 2.599 | 12.299 | 40.238 | 78.292 | 76 | 0.85 | 0.21 |
| Zn | 1 | 2.509 | 13.833 | 40.647 | 78.500 | 98 | 1.09 | 0.28 |
| Zn | 1 | 2.583 | 13.332 | 40.450 | 78.399 | 88 | 0.97 | 0.25 |
| Zn | 1 | 2.567 | 14.581 | 40.738 | 78.545 | 103 | 1.14 | 0.29 |
| Zn | 1 | 2.552 | 13.975 | 40.598 | 78.474 | 95 | 1.06 | 0.27 |
| Zn | 1 | 2.514 | 14.220 | 40.727 | 78.541 | 102 | 1.14 | 0.29 |
| Ba | 1 | 3.347 | 7.380 | 39.264 | 77.800 | 53 | 0.14 | 0.03 |
| Ba | 1 | 3.275 | 7.563 | 39.298 | 77.817 | 57 | 0.15 | 0.04 |
| Au | 1 | 2.514 | 7.839 | 39.464 | 77.902 | 108 | 0.13 | 0.03 |
| Au | 1 | 2.612 | 8.250 | 39.473 | 77.905 | 109 | 0.14 | 0.03 |
| Au | 1 | 2.618 | 8.306 | 39.467 | 77.902 | 108 | 0.13 | 0.03 |
| Au | 1 | 2.633 | 7.966 | 39.420 | 77.879 | 101 | 0.13 | 0.03 |
| Au | 1 | 2.509 | 7.986 | 39.484 | 77.911 | 111 | 0.14 | 0.03 |
| Au | 1 | 2.583 | 7.803 | 39.406 | 77.872 | 99 | 0.12 | 0.03 |
| Au | 1 | 2.610 | 7.619 | 39.368 | 77.852 | 93 | 0.12 | 0.03 |
| Au | 1 | 2.604 | 8.447 | 39.507 | 77.923 | 115 | 0.14 | 0.04 |
| Au | 1 | 2.552 | 7.373 | 39.347 | 77.842 | 89 | 0.11 | 0.03 |
| Au | 1 | 2.567 | 7.196 | 39.325 | 77.831 | 86 | 0.11 | 0.03 |

## Limits

As a test, six supercells were drawn from the harmonic phonons' own distribution of displacements, with zero-point motion. This is the rms force that the harmonic constants miss in them, as a share of the whole, at the first of 100, 300 and 600 K where it passes 40%. The test's supercell is smaller than the phonons', and has harmonic constants of its own. A large share need not shift an element's mean frequency much.

| T (K) | All atoms of S248 | Zn | Ba | Au |
| --- | --- | --- | --- | --- |
| 600 | 46% | 44% | 33% | 48% |

The motion is harmonic, so the peaks are symmetric. These values have no error bar of their own. In S248 46% of the rms force at 600 K isn't harmonic, so its values at that temperature and above are rough.
